# The statistical mechanics of La4Pr3Mo4O24

The nominal charges in La4Pr3Mo4O24 are La +3, Pr +4, Mo +6 and O -2. This works out the orderings within each of its polymorphs, which polymorph is lowest at each temperature, and whether it would split into other compounds. These energies come from a learned interatomic potential, not from DFT, and are for static structures at zero pressure. Heights are in meV per atom above the lowest state that the search found. A structure is given by its space group, its conventional cell in Å and degrees, and one atom of each site, with its Wyckoff position and fractional coordinates. Wave vectors and meshes refer to the primitive cell that was calculated, which isn't always the one printed. An atom's neighbours are those within 1.2 times the distance of its nearest, with each distance scaled by the two atoms' covalent radii, and any within the sum of those radii.

## Exchanges

The energy in eV to exchange two atoms and relax, from the cheapest to the dearest exchange tried:
In S1, in a cell of 35 atoms: Mo with La, 2.52 to 4.91; Mo with Pr, 1.40 to 3.97; La with Pr, 0.13 to 0.41.
In S2, in a cell of 35 atoms: Mo with La, 1.80 to 2.71; Mo with Pr, 0.51 to 1.93; La with Pr, 0.03 to 0.28.
In S21, in a cell of 35 atoms: Mo with La, 1.06 to 3.54; Mo with Pr, 0.69 to 5.33; La with Pr, 0.02 to 0.60.

## Framework F1

Framework F1 was taken from state S1. In its cell of 35 atoms, La and Pr share sites, which gives 35 arrangements. With the shared sites taken as alike it has space group P1, and 1 symmetry operations map the cell on itself. Symmetry leaves 35 distinct ones, and all were relaxed.

At 300 K, kT = 0.02585 eV. For F1, the 10 largest terms g exp(−ΔE/kT), with ΔE in eV for the cell of 35 atoms above its lowest ordering, and g the number of arrangements that an ordering stands for:
1 × exp(−0.0000/0.02585) = 1
1 × exp(−0.1162/0.02585) = 0.01117
1 × exp(−0.1279/0.02585) = 0.007095
1 × exp(−0.1375/0.02585) = 0.004896
1 × exp(−0.1500/0.02585) = 0.003024
1 × exp(−0.1555/0.02585) = 0.002441
1 × exp(−0.1693/0.02585) = 0.001434
1 × exp(−0.2706/0.02585) = 2.843e-05
1 × exp(−0.2730/0.02585) = 2.597e-05
1 × exp(−0.2787/0.02585) = 2.08e-05
The other 25 orderings add 4.04e-05.
Z = 1.03, so F = −kT ln Z = -0.0008 eV for the cell, or -0.02 meV/atom. The mean ΔE is 0.0039 eV, so S = ln Z + ⟨ΔE⟩/kT = 0.030 + 0.150 = 0.179 k for the cell, against ln 35 = 3.555 k for a random arrangement.

At 900 K, kT = 0.07756 eV. For F1, the 10 largest terms g exp(−ΔE/kT), with ΔE in eV for the cell of 35 atoms above its lowest ordering, and g the number of arrangements that an ordering stands for:
1 × exp(−0.0000/0.07756) = 1
1 × exp(−0.1162/0.07756) = 0.2235
1 × exp(−0.1279/0.07756) = 0.1922
1 × exp(−0.1375/0.07756) = 0.1698
1 × exp(−0.1500/0.07756) = 0.1446
1 × exp(−0.1555/0.07756) = 0.1347
1 × exp(−0.1693/0.07756) = 0.1128
1 × exp(−0.2706/0.07756) = 0.03052
1 × exp(−0.2730/0.07756) = 0.02961
1 × exp(−0.2787/0.07756) = 0.0275
The other 25 orderings add 0.1116.
Z = 2.177, so F = −kT ln Z = -0.0603 eV for the cell, or -1.72 meV/atom. The mean ΔE is 0.0903 eV, so S = ln Z + ⟨ΔE⟩/kT = 0.778 + 1.165 = 1.943 k for the cell, against ln 35 = 3.555 k for a random arrangement.

For F1 against temperature: the mean energy and the free energy of the arrangements (meV/atom above the lowest state, without vibrations), their entropy and heat capacity (k per atom), the lowest ordering's share, and the Warren–Cowley parameters of nearest shared sites (La-Pr), which are negative where unlike neighbours are commoner than by chance. Where the atoms' sizes differ much, that shell can miss the longer bonds, and since the parameters are normalised by the overall composition they can then pass their usual bounds. An ordering's symmetry copies count as arrangements here. A random arrangement's entropy is 0.102 k per atom.
100 K: E 0.0, F 0.0, S 0.000, C 0.000, lowest 100%, α -0.29
200 K: E 0.0, F 0.0, S 0.001, C 0.004, lowest 100%, α -0.29
300 K: E +0.1, F 0.0, S 0.005, C 0.022, lowest 97%, α -0.29
450 K: E +0.6, F -0.2, S 0.020, C 0.048, lowest 85%, α -0.28
600 K: E +1.3, F -0.5, S 0.035, C 0.055, lowest 70%, α -0.27
750 K: E +2.0, F -1.1, S 0.047, C 0.051, lowest 56%, α -0.26
900 K: E +2.6, F -1.7, S 0.056, C 0.045, lowest 46%, α -0.26
1050 K: E +3.1, F -2.5, S 0.062, C 0.040, lowest 38%, α -0.25
1200 K: E +3.6, F -3.3, S 0.067, C 0.035, lowest 32%, α -0.24
1500 K: E +4.4, F -5.2, S 0.074, C 0.029, lowest 25%, α -0.23
1800 K: E +5.1, F -7.1, S 0.079, C 0.025, lowest 20%, α -0.23

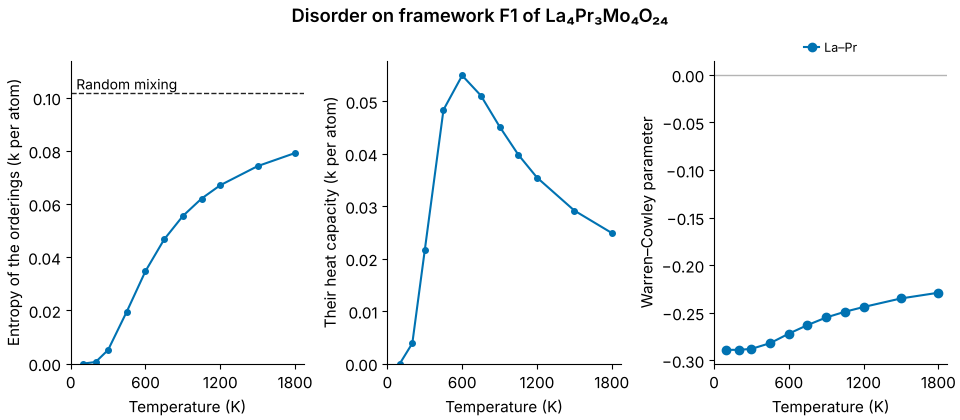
The orderings of framework F1 in equilibrium, without vibrations. Their entropy is 0.005 k per atom at 300 K and 0.056 at 900 K, against 0.102 for random mixing. A negative Warren–Cowley parameter means that unlike neighbours are commoner than by chance.

The lowest ordering of F1:
P1; a 7.034, b 7.197, c 9.956, α 107.6, β 92.1, γ 90.8
La 0.993 0.716 0.450
La 0.745 0.922 0.836
La 0.283 0.236 0.418
La 0.410 0.603 0.147
Pr 0.238 0.129 0.759
Pr 0.724 0.356 0.670
Pr 0.236 0.649 0.789
Mo 0.378 0.041 0.064
Mo 0.514 0.792 0.516
Mo 0.938 0.486 0.004
Mo 0.818 0.144 0.293
O 0.887 0.634 0.888
O 0.402 0.379 0.676
O 0.358 0.949 0.219
O 0.972 0.974 0.328
O 0.211 0.458 0.929
O 0.640 0.765 0.358
O 0.489 0.144 0.933
O 0.027 0.244 0.585
O 0.328 0.594 0.437
O 0.474 0.780 0.970
O 0.030 0.456 0.605
O 0.418 0.826 0.718
O 0.690 0.644 0.584
O 0.362 0.287 0.189
O 0.909 0.240 0.871
O 0.639 0.223 0.419
O 0.300 0.958 0.513
O 0.066 0.599 0.169
O 0.035 0.847 0.695
O 0.153 0.986 0.972
O 0.654 0.024 0.626
O 0.718 0.477 0.078
O 0.971 0.348 0.313
O 0.721 0.057 0.119
La has 7 to 10 O at 2.33–2.80 Å; Pr has 7 to 9 O at 2.08–2.71 Å (uncounted ones from 2.69); Mo has 4 to 6 O at 1.75–2.09 Å, not counting any longer bonds; O–O contacts of 1.48 Å.
Volume 13.71 Å³/atom. Energy 0.0 meV/atom.

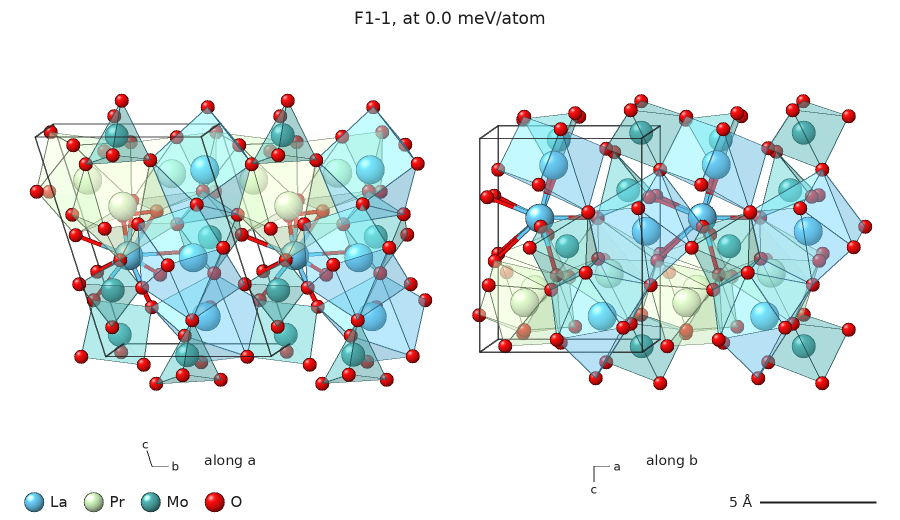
F1-1, at 0.0 meV/atom, seen along a (left) and along b (right), with its conventional cell outlined. Polyhedra are drawn round La, Pr and Mo where four to nine neighbours enclose it.

The special quasirandom structure of F1, relaxed:
P1; a 7.045, b 7.203, c 9.932, α 107.7, β 91.9, γ 90.9
La 0.990 0.711 0.450
La 0.284 0.236 0.416
La 0.238 0.131 0.761
La 0.723 0.358 0.675
Pr 0.744 0.916 0.829
Pr 0.407 0.607 0.146
Pr 0.235 0.649 0.791
Mo 0.390 0.041 0.063
Mo 0.511 0.789 0.513
Mo 0.937 0.488 0.009
Mo 0.820 0.139 0.293
O 0.891 0.637 0.893
O 0.395 0.383 0.674
O 0.363 0.947 0.218
O 0.974 0.970 0.328
O 0.214 0.465 0.935
O 0.637 0.765 0.355
O 0.504 0.137 0.930
O 0.026 0.245 0.581
O 0.328 0.591 0.435
O 0.480 0.775 0.968
O 0.031 0.458 0.605
O 0.416 0.818 0.716
O 0.691 0.644 0.581
O 0.374 0.288 0.186
O 0.908 0.241 0.880
O 0.640 0.218 0.417
O 0.302 0.956 0.511
O 0.069 0.596 0.174
O 0.027 0.844 0.698
O 0.166 0.987 0.973
O 0.652 0.021 0.630
O 0.714 0.490 0.082
O 0.973 0.343 0.312
O 0.725 0.052 0.118
La has 8 to 10 O at 2.32–2.82 Å; Pr has 7 to 9 O at 2.06–2.74 Å; Mo has 4 to 6 O at 1.75–2.10 Å, not counting any longer bonds; O–O contacts of 1.48 Å.
Volume 13.71 Å³/atom. Energy +8.4 meV/atom.

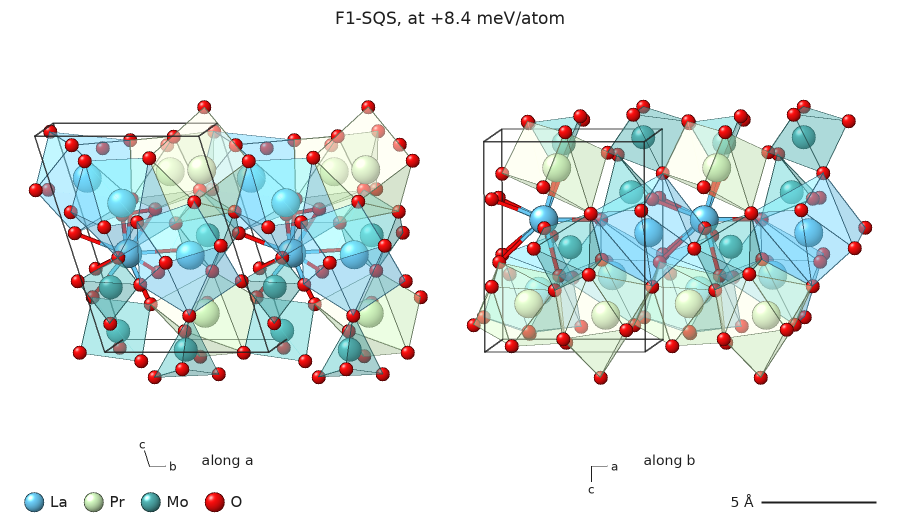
F1-SQS, at +8.4 meV/atom, seen along a (left) and along b (right), with its conventional cell outlined. Polyhedra are drawn round La, Pr and Mo where four to nine neighbours enclose it.

## Framework F2

Framework F2 was taken from state S2. In its cell of 35 atoms, Mo, La and Pr share sites, which gives 11550 arrangements. With the shared sites taken as alike it has space group P1, and 1 symmetry operations map the cell on itself. 767 distinct ones were relaxed. A lattice cluster expansion proposed most of them, by importance sampling, but every energy is the potential's own. In 381 the atoms left the framework as they relaxed.

At 300 K, kT = 0.02585 eV. For F2, the 10 largest terms g exp(−ΔE/kT), with ΔE in eV for the cell of 35 atoms above its lowest ordering, and g the number of arrangements that an ordering stands for:
1 × exp(−0.0000/0.02585) = 1
1 × exp(−0.0326/0.02585) = 0.2839
1 × exp(−0.0991/0.02585) = 0.02162
1 × exp(−0.1015/0.02585) = 0.01975
1 × exp(−0.1172/0.02585) = 0.01072
1 × exp(−0.1634/0.02585) = 0.0018
1 × exp(−0.1899/0.02585) = 0.0006443
1 × exp(−0.1902/0.02585) = 0.0006373
1 × exp(−0.1908/0.02585) = 0.0006237
1 × exp(−0.2089/0.02585) = 0.0003097
The other 757 orderings add 0.0007627.
Z = 1.341, so F = −kT ln Z = -0.0076 eV for the cell, or -0.22 meV/atom. The mean ΔE is 0.0116 eV, so S = ln Z + ⟨ΔE⟩/kT = 0.293 + 0.448 = 0.742 k for the cell, against ln 11550 = 9.354 k for a random arrangement.

At 900 K, kT = 0.07756 eV. For F2, the 10 largest terms g exp(−ΔE/kT), with ΔE in eV for the cell of 35 atoms above its lowest ordering, and g the number of arrangements that an ordering stands for:
1 × exp(−0.0000/0.07756) = 1
1 × exp(−0.0326/0.07756) = 0.6572
1 × exp(−0.0991/0.07756) = 0.2786
1 × exp(−0.1015/0.07756) = 0.2703
1 × exp(−0.1172/0.07756) = 0.2205
1 × exp(−0.1634/0.07756) = 0.1217
1 × exp(−0.1899/0.07756) = 0.08637
1 × exp(−0.1902/0.07756) = 0.08606
1 × exp(−0.1908/0.07756) = 0.08544
1 × exp(−0.2089/0.07756) = 0.06766
The other 757 orderings add 0.4876.
Z = 3.361, so F = −kT ln Z = -0.0940 eV for the cell, or -2.69 meV/atom. The mean ΔE is 0.0969 eV, so S = ln Z + ⟨ΔE⟩/kT = 1.212 + 1.249 = 2.462 k for the cell, against ln 11550 = 9.354 k for a random arrangement.

For F2 against temperature: the mean energy and the free energy of the arrangements (meV/atom above the lowest state, without vibrations), their entropy and heat capacity (k per atom), the lowest ordering's share, and the Warren–Cowley parameters of nearest shared sites (Mo-La, Mo-Pr, La-Pr), which are negative where unlike neighbours are commoner than by chance. Where the atoms' sizes differ much, that shell can miss the longer bonds, and since the parameters are normalised by the overall composition they can then pass their usual bounds. An ordering's symmetry copies count as arrangements here. A random arrangement's entropy is 0.267 k per atom.
100 K: E +2.5, F +2.5, S 0.003, C 0.009, lowest 98%, α -0.31 -0.04 0.04
200 K: E +2.6, F +2.4, S 0.012, C 0.018, lowest 86%, α -0.32 -0.02 0.03
300 K: E +2.8, F +2.2, S 0.021, C 0.027, lowest 75%, α -0.33 -0.01 0.02
450 K: E +3.2, F +1.9, S 0.035, C 0.043, lowest 59%, α -0.34 0.00 0.00
600 K: E +3.9, F +1.3, S 0.049, C 0.051, lowest 47%, α -0.33 0.00 -0.01
750 K: E +4.5, F +0.6, S 0.061, C 0.053, lowest 37%, α -0.32 -0.01 -0.03; 1.2% has left the framework
900 K: E +5.2, F -0.2, S 0.070, C 0.053, lowest 30%, α -0.31 -0.03 -0.04; 2.1% has left the framework; 1.3% rests on samples worth 5 independent ones
1050 K: E +5.9, F -1.2, S 0.078, C 0.053, lowest 24%, α -0.30 -0.04 -0.05; 2.9% has left the framework; 2.5% rests on samples worth 6 independent ones
1200 K: E +6.6, F -2.3, S 0.086, C 0.053, lowest 20%, α -0.28 -0.04 -0.05; 3.8% has left the framework; 4.0% rests on samples worth 6 independent ones
1500 K: E +8.0, F -4.6, S 0.098, C 0.058, lowest 15%, α -0.26 -0.06 -0.06; 5.1% has left the framework; 8.0% rests on samples worth 7 independent ones
1800 K: E +9.6, F -7.3, S 0.109, C 0.066, lowest 11%, α -0.25 -0.07 -0.06; 6.1% has left the framework; 13% rests on samples worth 9 independent ones

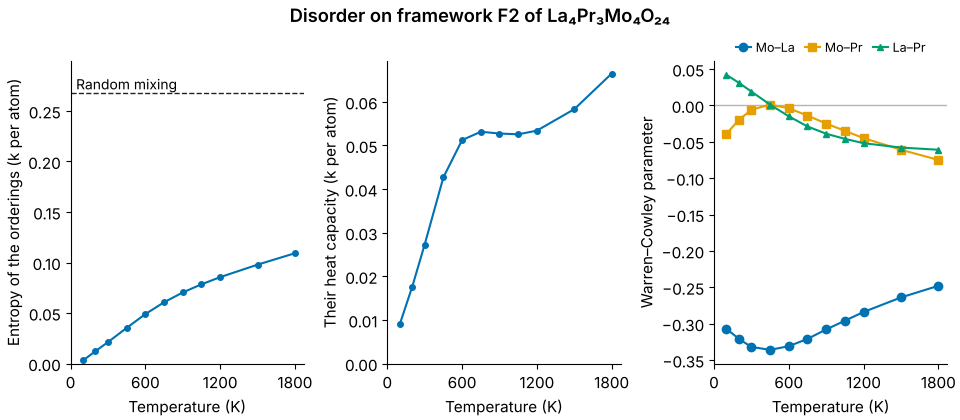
The orderings of framework F2 in equilibrium, without vibrations. Their entropy is 0.021 k per atom at 300 K and 0.070 at 900 K, against 0.267 for random mixing. A negative Warren–Cowley parameter means that unlike neighbours are commoner than by chance.

The lowest ordering of F2:
P1; a 5.344, b 8.664, c 10.559, α 77.7, β 76.5, γ 89.9
La 0.091 0.610 0.472
La 0.487 0.421 0.751
La 0.281 0.506 0.116
La 0.372 0.983 0.948
Pr 0.590 0.891 0.577
Pr 0.212 0.059 0.320
Pr 0.724 0.811 0.231
Mo 0.821 0.215 0.043
Mo 0.687 0.359 0.365
Mo 0.997 0.120 0.702
Mo 0.921 0.693 0.819
O 0.672 0.548 0.904
O 0.898 0.587 0.272
O 0.650 0.324 0.168
O 0.256 0.977 0.728
O 0.317 0.765 0.162
O 0.971 0.094 0.897
O 0.757 0.873 0.789
O 0.413 0.823 0.411
O 0.912 0.851 0.385
O 0.081 0.365 0.966
O 0.564 0.249 0.955
O 0.208 0.645 0.700
O 0.560 0.025 0.147
O 0.759 0.651 0.652
O 0.657 0.163 0.738
O 0.024 0.064 0.132
O 0.017 0.304 0.296
O 0.147 0.314 0.651
O 0.421 0.484 0.332
O 0.556 0.747 0.063
O 0.987 0.057 0.548
O 0.076 0.714 0.949
O 0.539 0.163 0.425
O 0.711 0.409 0.517
La has 7 to 10 O at 2.36–2.82 Å (uncounted ones from 2.91); Pr has 7 O at 2.15–2.61 Å; Mo has 4 to 6 O at 1.76–2.19 Å (uncounted ones from 2.22); O–O contacts of 1.48 Å.
Volume 13.26 Å³/atom. Energy +2.5 meV/atom.

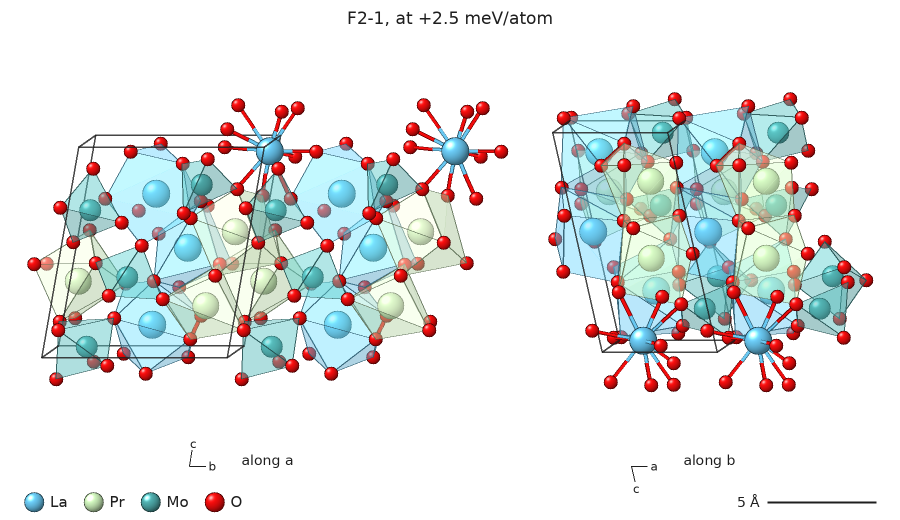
F2-1, at +2.5 meV/atom, seen along a (left) and along b (right), with its conventional cell outlined. Polyhedra are drawn round La, Pr and Mo where four to nine neighbours enclose it.

The special quasirandom structure of F2, relaxed:
P1; a 5.587, b 8.123, c 10.980, α 102.5, β 103.6, γ 92.0
La 0.898 0.417 0.494
La 0.767 0.474 0.102
La 0.440 0.117 0.599
La 0.273 0.193 0.233
Pr 0.545 0.590 0.753
Pr 0.242 0.756 0.026
Pr 0.062 0.332 0.828
Mo 0.789 0.037 0.961
Mo 0.784 0.953 0.371
Mo 0.309 0.620 0.353
Mo 0.001 0.898 0.700
O 0.400 0.525 0.932
O 0.042 0.418 0.293
O 0.148 0.653 0.190
O 0.755 0.079 0.789
O 0.623 0.172 0.104
O 0.002 0.879 0.871
O 0.221 0.110 0.767
O 0.594 0.163 0.409
O 0.050 0.102 0.387
O 0.898 0.551 0.921
O 0.551 0.871 0.928
O 0.728 0.360 0.669
O 0.595 0.897 0.211
O 0.221 0.377 0.664
O 0.273 0.819 0.669
O 0.001 0.971 0.099
O 0.936 0.768 0.380
O 0.810 0.698 0.632
O 0.539 0.490 0.301
O 0.527 0.203 0.976
O 0.852 0.001 0.569
O 0.013 0.251 0.021
O 0.459 0.833 0.416
O 0.314 0.565 0.502
La has 7 or 8 O at 2.31–2.82 Å (uncounted ones from 2.89); Pr has 7 or 8 O at 2.09–2.71 Å; Mo has 5 or 7 O at 1.75–2.13 Å; O–O contacts of 1.47 Å.
Volume 13.45 Å³/atom. Energy +45.5 meV/atom.

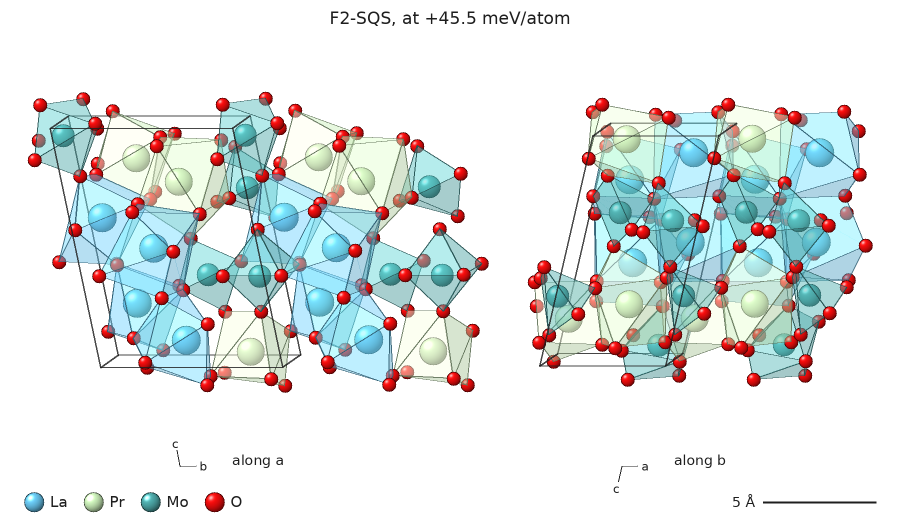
F2-SQS, at +45.5 meV/atom, seen along a (left) and along b (right), with its conventional cell outlined. Polyhedra are drawn round La, Pr and Mo.

## Framework F3

Framework F3 was taken from state S21. In its cell of 35 atoms, La and Pr share sites, which gives 35 arrangements. With the shared sites taken as alike it has space group P1, and 1 symmetry operations map the cell on itself. Symmetry leaves 35 distinct ones, and all were relaxed.

At 300 K, kT = 0.02585 eV. For F3, the 10 largest terms g exp(−ΔE/kT), with ΔE in eV for the cell of 35 atoms above its lowest ordering, and g the number of arrangements that an ordering stands for:
1 × exp(−0.0000/0.02585) = 1
1 × exp(−0.0228/0.02585) = 0.4137
1 × exp(−0.0437/0.02585) = 0.1846
1 × exp(−0.1590/0.02585) = 0.002135
1 × exp(−0.1689/0.02585) = 0.001452
1 × exp(−0.1774/0.02585) = 0.001045
1 × exp(−0.1856/0.02585) = 0.0007631
1 × exp(−0.1893/0.02585) = 0.0006611
1 × exp(−0.2138/0.02585) = 0.0002559
1 × exp(−0.2314/0.02585) = 0.0001295
The other 25 orderings add 0.0002295.
Z = 1.605, so F = −kT ln Z = -0.0122 eV for the cell, or -0.35 meV/atom. The mean ΔE is 0.0116 eV, so S = ln Z + ⟨ΔE⟩/kT = 0.473 + 0.450 = 0.923 k for the cell, against ln 35 = 3.555 k for a random arrangement.

At 900 K, kT = 0.07756 eV. For F3, the 10 largest terms g exp(−ΔE/kT), with ΔE in eV for the cell of 35 atoms above its lowest ordering, and g the number of arrangements that an ordering stands for:
1 × exp(−0.0000/0.07756) = 1
1 × exp(−0.0228/0.07756) = 0.7451
1 × exp(−0.0437/0.07756) = 0.5694
1 × exp(−0.1590/0.07756) = 0.1288
1 × exp(−0.1689/0.07756) = 0.1132
1 × exp(−0.1774/0.07756) = 0.1015
1 × exp(−0.1856/0.07756) = 0.09138
1 × exp(−0.1893/0.07756) = 0.08711
1 × exp(−0.2138/0.07756) = 0.06349
1 × exp(−0.2314/0.07756) = 0.05059
The other 25 orderings add 0.1469.
Z = 3.097, so F = −kT ln Z = -0.0877 eV for the cell, or -2.51 meV/atom. The mean ΔE is 0.0652 eV, so S = ln Z + ⟨ΔE⟩/kT = 1.131 + 0.841 = 1.971 k for the cell, against ln 35 = 3.555 k for a random arrangement.

For F3 against temperature: the mean energy and the free energy of the arrangements (meV/atom above the lowest state, without vibrations), their entropy and heat capacity (k per atom), the lowest ordering's share, and the Warren–Cowley parameters of nearest shared sites (La-Pr), which are negative where unlike neighbours are commoner than by chance. Where the atoms' sizes differ much, that shell can miss the longer bonds, and since the parameters are normalised by the overall composition they can then pass their usual bounds. An ordering's symmetry copies count as arrangements here. A random arrangement's entropy is 0.102 k per atom.
100 K: E +5.2, F +5.1, S 0.008, C 0.016, lowest 93%, α -0.38
200 K: E +5.4, F +5.0, S 0.020, C 0.016, lowest 74%, α -0.36
300 K: E +5.5, F +4.8, S 0.026, C 0.015, lowest 62%, α -0.35
450 K: E +5.7, F +4.4, S 0.034, C 0.024, lowest 51%, α -0.33
600 K: E +6.1, F +3.9, S 0.042, C 0.032, lowest 44%, α -0.31
750 K: E +6.6, F +3.3, S 0.050, C 0.036, lowest 37%, α -0.29
900 K: E +7.0, F +2.7, S 0.056, C 0.037, lowest 32%, α -0.28
1050 K: E +7.5, F +1.9, S 0.062, C 0.037, lowest 28%, α -0.26
1200 K: E +8.0, F +1.1, S 0.067, C 0.036, lowest 25%, α -0.25
1500 K: E +8.9, F -0.8, S 0.075, C 0.033, lowest 20%, α -0.23
1800 K: E +9.7, F -2.8, S 0.080, C 0.029, lowest 17%, α -0.22

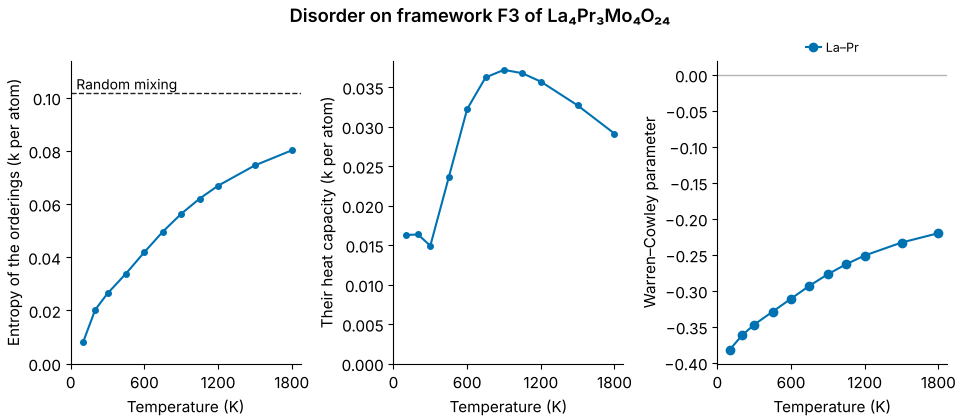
The orderings of framework F3 in equilibrium, without vibrations. Their entropy is 0.026 k per atom at 300 K and 0.056 at 900 K, against 0.102 for random mixing. A negative Warren–Cowley parameter means that unlike neighbours are commoner than by chance.

The lowest ordering of F3:
P1; a 5.644, b 9.121, c 10.407, α 111.1, β 104.3, γ 91.0
La 0.649 0.780 0.078
La 0.923 0.082 0.611
La 0.021 0.564 0.798
La 0.759 0.273 0.269
Pr 0.562 0.290 0.902
Pr 0.099 0.038 0.977
Pr 0.488 0.866 0.751
Mo 0.168 0.470 0.106
Mo 0.842 0.673 0.468
Mo 0.381 0.326 0.575
Mo 0.201 0.998 0.345
O 0.931 0.888 0.343
O 0.648 0.813 0.538
O 0.251 0.587 0.281
O 0.043 0.220 0.459
O 0.353 0.545 0.005
O 0.890 0.540 0.000
O 0.836 0.519 0.533
O 0.455 0.232 0.402
O 0.370 0.062 0.535
O 0.371 0.526 0.610
O 0.375 0.310 0.088
O 0.688 0.326 0.695
O 0.934 0.308 0.085
O 0.763 0.070 0.802
O 0.801 0.786 0.873
O 0.302 0.788 0.878
O 0.232 0.325 0.724
O 0.613 0.056 0.019
O 0.136 0.780 0.550
O 0.380 0.866 0.258
O 0.035 0.055 0.196
O 0.505 0.035 0.128
O 0.760 0.566 0.282
O 0.252 0.060 0.792
La has 7 to 9 O at 2.32–2.81 Å; Pr has 7 to 9 O at 2.17–2.80 Å (uncounted ones from 2.82); Mo has 4 or 5 O at 1.68–2.00 Å, not counting any longer bonds; O–O contacts of 1.48 Å.
Volume 13.75 Å³/atom. Energy +5.2 meV/atom.

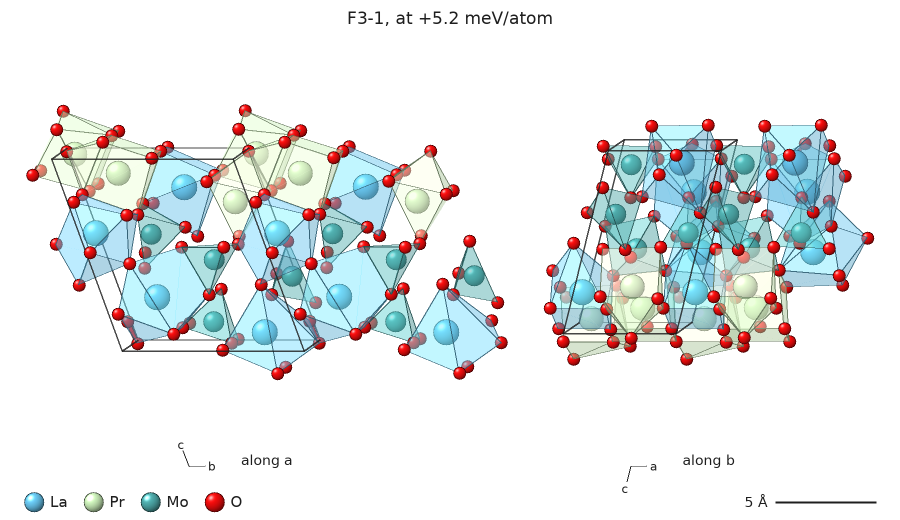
F3-1, at +5.2 meV/atom, seen along a (left) and along b (right), with its conventional cell outlined. Polyhedra are drawn round La, Pr and Mo.

The special quasirandom structure of F3, relaxed:
P1; a 5.659, b 9.102, c 10.402, α 111.1, β 104.3, γ 91.0
La 0.563 0.295 0.904
La 0.650 0.783 0.079
La 0.923 0.081 0.608
La 0.022 0.565 0.801
Pr 0.100 0.038 0.976
Pr 0.488 0.866 0.749
Pr 0.759 0.270 0.266
Mo 0.171 0.473 0.111
Mo 0.843 0.669 0.468
Mo 0.381 0.327 0.571
Mo 0.199 0.998 0.343
O 0.932 0.886 0.342
O 0.649 0.812 0.537
O 0.255 0.592 0.285
O 0.041 0.220 0.452
O 0.352 0.547 0.007
O 0.893 0.542 0.003
O 0.839 0.518 0.536
O 0.456 0.233 0.399
O 0.366 0.064 0.534
O 0.375 0.528 0.607
O 0.378 0.313 0.094
O 0.687 0.327 0.692
O 0.938 0.310 0.092
O 0.765 0.069 0.801
O 0.800 0.787 0.873
O 0.303 0.789 0.878
O 0.228 0.328 0.719
O 0.610 0.060 0.020
O 0.136 0.779 0.548
O 0.381 0.868 0.257
O 0.027 0.051 0.192
O 0.504 0.038 0.130
O 0.761 0.560 0.283
O 0.249 0.059 0.790
La has 7 to 9 O at 2.32–2.81 Å (uncounted ones from 2.89); Pr has 7 to 9 O at 2.18–2.80 Å (uncounted ones from 2.81); Mo has 4 or 5 O at 1.68–2.02 Å, not counting any longer bonds; O–O contacts of 1.48 Å.
Volume 13.73 Å³/atom. Energy +9.7 meV/atom.

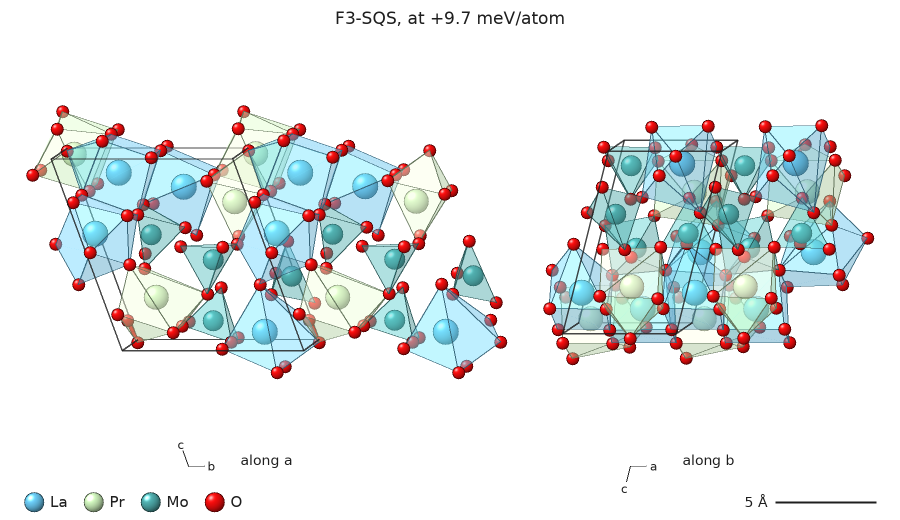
F3-SQS, at +9.7 meV/atom, seen along a (left) and along b (right), with its conventional cell outlined. Polyhedra are drawn round La, Pr and Mo.

## Competing phases

145 phases of these elements were relaxed in the same potential. They are known or predicted structures, some with an element swapped. The lowest mixture of them with the composition La4Pr3Mo4O24, by shares of the atoms, with formation energies in eV per atom:
0.1857 of La2Mo2O9 (P-1), -2.8202
0.3857 of Pr2MoO6 (C2/c), -3.0960
0.3857 of La2MoO6 (C2/c), -3.1291
0.0429 of O2 (C2/m), -0.0006
The mixture's formation energy is -2.9249 and that of the lowest state of La4Pr3Mo4O24 is -2.8751 eV per atom, so the crystal lies 49.8 meV/atom above the mixture at 0 K, without zero-point energy. At 0 K in this potential, La4Pr3Mo4O24 is unstable against decomposition into La2Mo2O9, Pr2MoO6, La2MoO6 and O2. A competing phase that the list lacks would raise that height.

Other phases, with the space group that each started in, its formation energy in eV per atom and its height in meV per atom above that mixture's plane:
O2 (P41212) 0.000, +1
La2MoO6 (I41/acd) -3.125, +4
Pr2MoO6 (I-4c2) -3.087, +9
Pr2MoO6 (I41/acd) -3.087, +9
La6Mo8O33 (P21) -2.687, +15
Pr3MoO8 (P21/c) -3.105, +24
La2Mo3O12 (C2/c) -2.629, +28
La2Mo3O12 (C2/c) -2.628, +29
La2Mo2O9 (P1) -2.791, +29
Pr2Mo3O12 (C2/c) -2.592, +47
La2Mo3O12 (P-421m) -2.599, +58
La4Mo7O27 (Pca21) -2.542, +58
La2Mo4O15 (P21/c) -2.493, +62
LaMoO5 (P21/c) -2.547, +72
Pr2Mo3O12 (Pba2) -2.563, +76
Pr2Mo3O12 (P-421m) -2.561, +78
PrO2 (C2/m) -3.141, +86
PrMoO5 (P21/c) -2.510, +88
Pr2Mo4O15 (P-1) -2.451, +90
Pr6MoO12 (R-3) -3.413, +92
LaO2 (C2/m) -3.185, +92
La7Mo7O30 (R-3) -2.823, +93
La2MoO6 (I-42m) -3.034, +95
La6MoO12 (R-3) -3.426, +126
La4Mo2O11 (P42/n) -3.168, +145
La3Mo2O10 (P-1) -2.951, +148
Pr3MoO7 (P212121) -3.242, +171
Pr2O3 (P-3m1) -3.690, +183
Pr2O3 (Ia-3) -3.688, +185
La3MoO7 (P212121) -3.267, +187
Pr2O3 (C2/m) -3.682, +190
La3MoO7 (Pnma) -3.260, +194
MoO3 (P21/c) -1.909, +216
MoO3 (Pnma) -1.909, +216
La2O3 (P-3m1) -3.714, +218
La2O3 (C2/m) -3.714, +218
Pr5Mo2O12 (C2/m) -3.222, +221
La2O3 (Ia-3) -3.707, +225
MoO3 (Cmcm) -1.897, +229
La5Mo2O12 (C2/m) -3.243, +239
LaMoO4 (C2/c) -2.802, +253
PrMoO4 (C2/c) -2.776, +254
Mo9O26 (C2/c) -1.917, +269
Mo9O26 (P2/c) -1.916, +270
Mo8O23 (P2/c) -1.918, +276
Mo5O14 (P21/c) -1.916, +321
LaMoO4 (P21/c) -2.734, +321
Mo17O47 (Pba2) -1.929, +329
Mo9O25 (P2/c) -1.918, +332
Mo17O47 (P1) -1.914, +344
Mo4O11 (P21/c) -1.921, +346
Mo4O11 (Pna21) -1.917, +350
Mo4O11 (Pnma) -1.916, +351
PrMoO4 (I41/amd) -2.660, +370
LaMo16O44 (R-3) -2.019, +372
PrMo16O44 (R-3) -2.015, +374
La5Mo4O16 (C2/m) -2.939, +387
La2MoO5 (I4/m) -3.101, +419
Mo3O8 (Cmmm) -1.881, +438
Mo3O8 (Cmmm) -1.869, +449
La2Mo2O7 (Pnnm) -2.865, +468
Mo3O8 (P2/c) -1.841, +477
Pr2Mo2O7 (I41/a) -2.768, +538
Pr2Mo2O7 (Fd-3m) -2.768, +538
LaPr3Mo4O14 (R-3m) -2.771, +542
Mo2O5 (Pmmn) -1.885, +544
PrMo2O6 (P1) -2.418, +547
La2Mo2O7 (Fd-3m) -2.784, +549
MoO2 (P21/c) -1.991, +843
MoO2 (P42/mnm) -1.911, +922
PrMo6O12 (I4/m) -2.186, +1008
Mo6O11 (P-1) -1.893, +1107
LaMo5O8 (P21/c) -2.187, +1550
PrMo5O8 (P21/c) -2.157, +1570
Mo2O3 (R-3c) -1.782, +1618
PrO (Fm-3m) -3.066, +1775
LaO (Fm-3m) -3.068, +1847
La4O (Pm-3m) -1.209, +6655
Mo (Im-3m) 0.000, +8499
Mo (Fm-3m) 0.476, +8975
Mo (P2/c) 0.551, +9050
Pr (P63/mmc) 0.000, +9681
Pr (R-3m) 0.007, +9688
Pr (P63/mmc) 0.023, +9704
Pr (Cmcm) 0.023, +9704
LaPr8 (I4/mmm) 0.012, +9709
LaPr7 (Fm-3m) 0.013, +9712
LaPr5 (Cmmm) 0.016, +9722
La3Pr13 (Amm2) 0.017, +9725
LaPr11 (P6/mmm) 0.033, +9726
LaPr4 (Immm) 0.017, +9727
La2Pr7 (P-31m) 0.018, +9731
LaPr3 (Pm-3m) 0.022, +9739
LaPr3 (I4/mmm) 0.022, +9740
La3Pr8 (C2/m) 0.022, +9744
La2Pr5 (C2/m) 0.022, +9745
La3Pr7 (C2/m) 0.023, +9748
LaPr2 (P-6m2) 0.020, +9751
La2Pr3 (R-3m) 0.017, +9757
LaPr3 (P63/mmc) 0.041, +9758
La3Pr5 (Cmmm) 0.025, +9761
La5Pr7 (C2/m) 0.021, +9763
La4Pr5 (I4/mmm) 0.026, +9772
LaPr (R3m) 0.023, +9778
LaPr (P63/mmc) 0.028, +9783
La5Pr4 (Immm) 0.024, +9788
La7Pr5 (C2/m) 0.022, +9790
La4Pr3 (Immm) 0.025, +9791
La5Pr3 (Amm2) 0.023, +9797
La2Pr (P4/mmm) 0.021, +9801
La8Pr3 (C2/m) 0.021, +9810
La3Pr (Pm-3m) 0.020, +9812
La3Pr (I4/mmm) 0.020, +9812
La7Pr2 (P-31m) 0.017, +9814
La4Pr (I4/m) 0.017, +9817
La13Pr3 (Amm2) 0.016, +9817
La7Pr (Fm-3m) 0.012, +9823
La8Pr (I4/mmm) 0.011, +9824
La3Pr (P-6m2) 0.036, +9829
La (P63/mmc) 0.000, +9830
La (Fm-3m) 0.002, +9832
La3Pr (P63/mmc) 0.040, +9832
La (P63/mmc) 0.024, +9853
La13Pr2 (P-1) 0.049, +9858
La11Pr (P6/mmm) 0.043, +9860

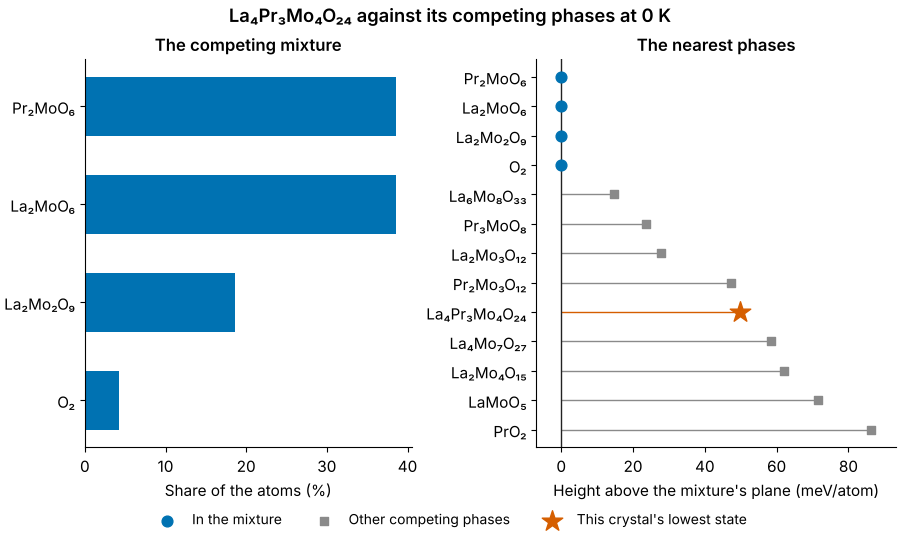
At 0 K the lowest state of La4Pr3Mo4O24 lies 49.8 meV/atom above the lowest mixture of the competing phases that were tried, which by shares of the atoms is 39% Pr2MoO6, 39% La2MoO6, 19% La2Mo2O9 and 4.3% O2. On the right, the lowest form of each nearby phase is set against a plane through the mixture's energies.

## The polymorphs against temperature

A polymorph is one ordered structure, or one framework with all its orderings, and states of nearly the same structure count as one. Its free energy is its static energy, with the free energy of its own orderings if it has any, plus harmonic vibrations, which for a framework are interpolated between those of up to three orderings. The symmetry copies of a framework's lowest ordering don't count as entropy in it, though some may remain where its symmetry wasn't found. Polymorphs don't mix: at each temperature the crystal takes the one of lowest free energy. The harmonic estimate flatters floppy frameworks, above all when hot, and knows nothing of melting. Orderings are worked out for only a few frameworks at most, so any other polymorph has no entropy of mixing, and its free energy is an upper bound.

The polymorphs in order of free energy at 300 K, with the space group (at a tolerance of its own, so it can differ from the other tables') and the volume in Å³/atom of the lowest state, and the energy in meV per atom above the products: static, and then the free energy at 100, 300, 600 and 900 K:
F1, P1, 13.71: +49.8; +50.4, +56.4, +64.4, +71.0 (orderings of one framework)
F2, P1, 13.26: +52.3; +53.5, +59.9, +68.9, +77.1 (orderings of one framework)
F3, P1, 13.75: +55.0; +55.8, +61.4, +69.0, +75.9 (orderings of one framework)
S60, P1, 14.12: +57.8; +58.4, +63.9, +71.6, +79.0
S79, P1, 13.85: +58.9; +59.8, +65.7, +74.1, +82.1
S111, P1, 13.75: +60.2; +60.9, +66.3, +74.1, +81.4
S136, P1, 13.67: +60.9; +61.9, +68.0, +76.7, +85.1
S126, P1, 14.12: +59.5; +61.9, +68.1, +76.5, +84.0 (its lowest state is S94)
S207, P1, 13.80: +62.5; +63.0, +68.2, +75.5, +82.3
S151, P1, 13.09: +61.1; +61.8, +68.2, +77.5, +86.2 (its lowest state is S142)
S263, P1, 13.94: +64.8; +64.6, +69.2, +75.5, +81.3
S206, P1, 13.90: +62.5; +63.6, +69.8, +78.7, +87.2
S293, P1, 13.89: +65.5; +65.7, +71.0, +78.2, +85.1
S817, P1, 14.42: +78.0; +78.2, +83.1, +89.9, +96.3 (vibrations borrowed from the most alike state)

Would La4Pr3Mo4O24 split into other compounds? At each temperature in K, its lowest polymorph, that polymorph's free energy in meV per atom above the products', so that it splits where this is positive, and the reaction:
0 (static): S1, +49.8; 2 La4Pr3Mo4O24 → La2Mo2O9 + 3 Pr2MoO6 + 3 La2MoO6 + 3 O (as solid O2)
100: F1, +50.4; 4 La4Pr3Mo4O24 → 2 La2Mo2O9 + 6 Pr2MoO6 + 6 La2MoO6 + 3 O2 (gas)
200: F1, +53.5; 4 La4Pr3Mo4O24 → 2 La2Mo2O9 + 6 Pr2MoO6 + 6 La2MoO6 + 3 O2 (gas)
300: F1, +56.4; 4 La4Pr3Mo4O24 → 2 La2Mo2O9 + 6 Pr2MoO6 + 6 La2MoO6 + 3 O2 (gas)
450: F1, +60.6; 4 La4Pr3Mo4O24 → 2 La2Mo2O9 + 6 Pr2MoO6 + 6 La2MoO6 + 3 O2 (gas)
600: F1, +64.4; 4 La4Pr3Mo4O24 → 2 La2Mo2O9 + 6 Pr2MoO6 + 6 La2MoO6 + 3 O2 (gas)
750: F1, +67.8; 4 La4Pr3Mo4O24 → 2 La2Mo2O9 + 6 Pr2MoO6 + 6 La2MoO6 + 3 O2 (gas)
900: F1, +71.0; 4 La4Pr3Mo4O24 → 2 La2Mo2O9 + 6 Pr2MoO6 + 6 La2MoO6 + 3 O2 (gas)

In this potential, at 100, 200, 300, 450, 600, 750 and 900 K La4Pr3Mo4O24 is unstable, and would split into La2Mo2O9, La2MoO6, Pr2MoO6 and O2 gas. The products are the lowest mixture of the competing phases at each temperature, as ordered harmonic solids or ideal gases at 1 bar. There are no liquids, so a temperature at which a gas appears is rough. They form no solid solutions, which flatters a hot crystal. Nothing here says how fast it would split. Among the products at 0 K, La2Mo2O9 and La2MoO6 came from a known structure with an element swapped.

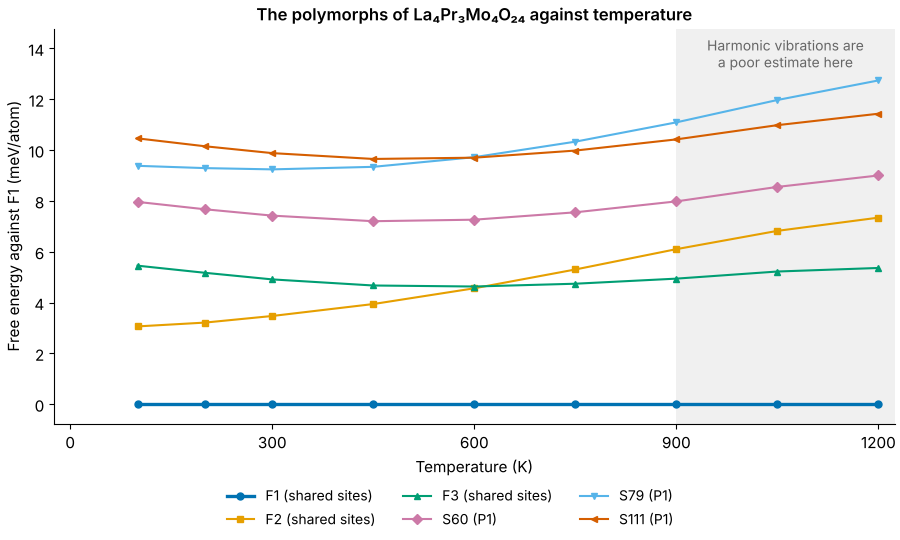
The free energies of the 6 polymorphs that come nearest to the lowest at some temperature up to 900 K, each with harmonic vibrations and any orderings of its own. The lowest is F1 from 100 to 900 K. The next is F2 at 300 K, 3.5 meV/atom higher, and F3 at 900 K, 4.9 meV/atom higher.

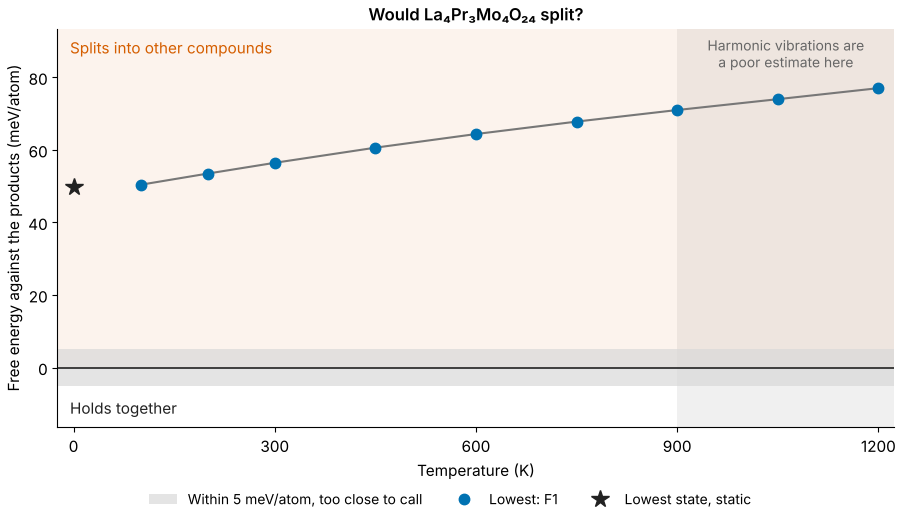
The free energy of the lowest polymorph against the lowest products at each temperature, in the learned potential with harmonic vibrations on both sides. It lies at +56.4 meV/atom at 300 K and +71.0 at 900 K. The products are La2Mo2O9, La2MoO6, Pr2MoO6 and O2 gas at 300 K, and the same at 900 K. They form no solid solutions, and nothing is allowed to melt.
